# Molecular dynamics: survival, melting and thermal motion: Li20Zr2Ti, polymorph F1 (part 1 of 2)

Li20Zr2Ti is treated as an alloy, with no charges.

Classical molecular dynamics in a learned interatomic potential, by velocity Verlet with stochastic rescaling of the velocities and of the cell, which sample the constant-temperature, constant-pressure ensemble. It asks whether the structure survives heat, where it melts, and how its atoms move. The nuclei are classical, which overstates the heat capacity and the expansion of light or stiffly bound atoms near room temperature, and understates their motion. The potential has no explicit electrons. The runs last tens of picoseconds in small boxes, so surviving them shows that nothing happens quickly, and says nothing of slow decomposition.

Polymorph F1 has several orderings. Only F1-1 was run, and it stands for orderings that have 100% of the weight at 300 K. No run is long enough for the orderings to come to equilibrium, so each keeps the one that it began with unless atoms are seen to move.

## The box

Relaxed again in the learned potential, the cell has 23 atoms, with a = 3.050, b = 3.050 and c = 50.206 Å, α = 91.7°, β = 88.3° and γ = 90.0°. Its volume is 20.292 Å³ per atom, 2.1% less than in r²SCAN+rVV10. This is the smallest cell with its shortest edges, and all directions below refer to it.

| Atom | Element | x | y | z |
| --- | --- | --- | --- | --- |
| 1 | Li | 0.5862 | 0.4138 | 0.0898 |
| 2 | Li | 0.8904 | 0.1096 | 0.4784 |
| 3 | Li | 0.9330 | 0.0670 | 0.3916 |
| 4 | Li | 0.3246 | 0.6754 | 0.6084 |
| 5 | Li | 0.0649 | 0.9351 | 0.1323 |
| 6 | Li | 0.6760 | 0.3240 | 0.9102 |
| 7 | Li | 0.4119 | 0.5881 | 0.4350 |
| 8 | Li | 0.8023 | 0.1977 | 0.6518 |
| 9 | Li | 0.4982 | 0.5018 | 0.2619 |
| 10 | Li | 0.2386 | 0.7614 | 0.7815 |
| 11 | Li | 0.8469 | 0.1531 | 0.5650 |
| 12 | Li | 0.3688 | 0.6312 | 0.5216 |
| 13 | Li | 0.4540 | 0.5460 | 0.3482 |
| 14 | Li | 0.9762 | 0.0238 | 0.3050 |
| 15 | Li | 0.2812 | 0.7188 | 0.6950 |
| 16 | Li | 0.7601 | 0.2399 | 0.7381 |
| 17 | Li | 0.0201 | 0.9799 | 0.2185 |
| 18 | Li | 0.5429 | 0.4571 | 0.1750 |
| 19 | Li | 0.1972 | 0.8028 | 0.8677 |
| 20 | Li | 0.7179 | 0.2821 | 0.8250 |
| 21 | Ti | 0.6311 | 0.3689 | 1.0000 |
| 22 | Zr | 0.1105 | 0.8895 | 0.0412 |
| 23 | Zr | 0.1517 | 0.8483 | 0.9588 |

It was repeated 4×4×1 times, which gives 368 atoms and a box 12.2 Å wide at its narrowest. The time step was 2 fs, set by the lightest atom.

## Heating until it flows

Three independent runs began at 100 K and were heated at 20 K/ps at zero pressure, with the cell free to change size and shape. The first run's table has every element. Each row is a mean over 2 ps. An element's order is the projection of its 20 strongest Bragg amplitudes on those of the crystal at rest, Re Σ F(hkl) F₀(hkl)* / Σ |F₀(hkl)|². Vibration lowers it gently, and melting takes it to 0. Its move is the mean squared shift, in Å², of its atoms' mean positions since two rows before. The order counts as lost from where its mean over the atoms stays under 0.25, which sliding layers or turning groups can bring about too. The box flows from where every element's move stays over 1.5 Å².

| T (K) | Enthalpy (meV/atom) | V (Å³/atom) | Li order | Ti order | Zr order | Mean order | Li move | Ti move | Zr move |
| --- | --- | --- | --- | --- | --- | --- | --- | --- | --- |
| 120 | 0.0 | 20.474 | 0.88 | 0.99 | 0.99 | 0.89 | 0.00 | 0.00 | 0.00 |
| 160 | 10.5 | 20.447 | 0.85 | 0.99 | 0.98 | 0.87 | 0.00 | 0.00 | 0.00 |
| 200 | 22.0 | 20.726 | 0.79 | 0.99 | 0.98 | 0.82 | 0.00 | 0.00 | 0.00 |
| 240 | 32.7 | 20.893 | 0.74 | 0.99 | 0.98 | 0.77 | 0.00 | 0.00 | 0.00 |
| 280 | 42.7 | 20.842 | 0.70 | 0.99 | 0.98 | 0.73 | 0.00 | 0.00 | 0.00 |
| 320 | 53.1 | 20.996 | 0.63 | 0.99 | 0.98 | 0.68 | 0.01 | 0.00 | 0.00 |
| 360 | 62.8 | 21.065 | 0.62 | 0.99 | 0.97 | 0.66 | 0.01 | 0.00 | 0.00 |
| 400 | 75.3 | 21.320 | 0.52 | 0.98 | 0.96 | 0.58 | 0.02 | 0.00 | 0.00 |
| 440 | 90.6 | 21.448 | 0.51 | 0.98 | 0.96 | 0.57 | 0.05 | 0.01 | 0.01 |
| 480 | 104.8 | 21.717 | 0.35 | 0.97 | 0.93 | 0.42 | 0.41 | 0.04 | 0.05 |
| 520 | 115.0 | 21.732 | 0.25 | 0.98 | 0.94 | 0.34 | 1.41 | 0.01 | 0.01 |
| 560 | 126.2 | 22.007 | 0.21 | 0.97 | 0.93 | 0.31 | 2.58 | 0.01 | 0.01 |
| 600 | 140.4 | 21.983 | 0.15 | 0.97 | 0.91 | 0.25 | 5.18 | 0.01 | 0.02 |
| 640 | 167.0 | 22.438 | 0.08 | 0.94 | 0.84 | 0.18 | 9.88 | 0.04 | 0.04 |
| 680 | 186.9 | 22.387 | 0.05 | 0.95 | 0.84 | 0.16 | 19.22 | 0.43 | 0.43 |
| 720 | 205.0 | 22.830 | 0.03 | 0.91 | 0.72 | 0.12 | 29.13 | 0.48 | 0.48 |
| 760 | 209.8 | 22.970 | 0.01 | 0.89 | 0.67 | 0.11 | 40.58 | 0.01 | 0.01 |
| 800 | 219.0 | 22.762 | 0.00 | 0.81 | 0.41 | 0.07 | 47.71 | 0.01 | 0.01 |
| 840 | 232.9 | 22.962 | 0.01 | 0.88 | 0.64 | 0.11 | 42.12 | 0.00 | 0.01 |
| 880 | 237.7 | 22.969 | 0.00 | 0.79 | 0.36 | 0.06 | 40.90 | 0.07 | 0.08 |
| 920 | 259.0 | 23.112 | 0.01 | 0.83 | 0.47 | 0.08 | 46.09 | 0.04 | 0.05 |
| 960 | 265.3 | 23.266 | 0.00 | 0.77 | 0.27 | 0.06 | 50.11 | 0.01 | 0.02 |
| 1000 | 273.2 | 23.527 | -0.01 | 0.75 | 0.26 | 0.05 | 49.52 | 0.02 | 0.02 |
| 1040 | 294.4 | 24.284 | 0.00 | 0.84 | 0.50 | 0.08 | 53.12 | 0.08 | 0.10 |
| 1080 | 312.9 | 24.507 | 0.00 | 0.79 | 0.37 | 0.06 | 58.04 | 0.06 | 0.07 |
| 1120 | 311.9 | 23.939 | 0.02 | 0.86 | 0.59 | 0.10 | 65.24 | 0.04 | 0.04 |
| 1160 | 328.6 | 23.982 | 0.01 | 0.90 | 0.73 | 0.11 | 76.28 | 0.19 | 0.20 |
| 1200 | 334.1 | 24.404 | 0.02 | 0.87 | 0.68 | 0.11 | 95.64 | 0.52 | 0.66 |
| 1240 | 348.1 | 24.393 | 0.01 | 0.85 | 0.69 | 0.10 | 95.18 | 1.03 | 0.74 |
| 1280 | 360.4 | 24.684 | 0.01 | 0.83 | 0.61 | 0.09 | 92.24 | 0.48 | 0.44 |
| 1320 | 371.8 | 24.646 | 0.00 | 0.81 | 0.57 | 0.09 | 108.60 | 3.24 | 3.40 |
| 1360 | 393.1 | 25.344 | 0.00 | 0.78 | 0.46 | 0.07 | 105.76 | 2.45 | 3.08 |
| 1400 | 413.9 | 25.806 | 0.01 | 0.76 | 0.48 | 0.08 | 93.62 | 2.20 | 3.40 |
| 1440 | 417.5 | 25.931 | 0.00 | 0.68 | 0.33 | 0.06 | 111.85 | 1.35 | 1.83 |
| 1480 | 421.6 | 25.492 | 0.00 | 0.61 | 0.28 | 0.05 | 112.50 | 5.56 | 4.50 |
| 1520 | 446.1 | 25.815 | 0.00 | 0.50 | 0.24 | 0.04 | 124.87 | 4.50 | 4.04 |
| 1560 | 454.7 | 26.273 | 0.00 | 0.56 | 0.23 | 0.05 | 121.11 | 2.30 | 2.35 |
| 1600 | 470.1 | 26.492 | 0.00 | 0.51 | 0.22 | 0.04 | 124.30 | 2.49 | 2.44 |
| 1640 | 488.3 | 26.637 | 0.00 | 0.42 | 0.22 | 0.04 | 137.22 | 6.62 | 6.92 |
| 1680 | 498.8 | 27.355 | 0.00 | 0.40 | 0.19 | 0.03 | 151.72 | 11.34 | 13.37 |
| 1720 | 525.5 | 27.885 | 0.00 | 0.40 | 0.19 | 0.04 | 173.53 | 8.77 | 13.74 |
| 1760 | 522.4 | 28.225 | 0.00 | 0.34 | 0.16 | 0.03 | 173.43 | 7.51 | 11.60 |
| 1800 | 534.4 | 28.343 | 0.00 | 0.40 | 0.22 | 0.04 | 184.97 | 13.03 | 16.83 |
| 1840 | 536.8 | 27.767 | -0.01 | 0.34 | 0.14 | 0.02 | 180.67 | 13.41 | 19.35 |
| 1880 | 570.8 | 29.021 | -0.01 | 0.33 | 0.17 | 0.02 | 173.67 | 9.46 | 13.46 |
| 1920 | 564.9 | 28.428 | 0.00 | 0.28 | 0.17 | 0.02 | 186.22 | 15.26 | 15.98 |
| 1960 | 565.1 | 28.466 | 0.00 | 0.26 | 0.20 | 0.03 | 191.75 | 16.01 | 13.42 |
| 2000 | 577.7 | 27.933 | 0.00 | 0.28 | 0.18 | 0.03 | 184.30 | 8.85 | 10.86 |
| 2040 | 579.5 | 27.983 | 0.00 | 0.36 | 0.21 | 0.03 | 204.48 | 14.96 | 10.88 |
| 2080 | 606.8 | 29.144 | 0.00 | 0.35 | 0.17 | 0.03 | 186.81 | 12.14 | 9.57 |
| 2120 | 622.2 | 29.631 | 0.00 | 0.33 | 0.21 | 0.04 | 228.29 | 13.11 | 13.32 |
| 2160 | 628.7 | 29.771 | 0.00 | 0.24 | 0.20 | 0.03 | 249.91 | 14.35 | 10.58 |
| 2200 | 644.7 | 30.438 | 0.00 | 0.18 | 0.15 | 0.02 | 252.17 | 17.34 | 17.94 |
| 2240 | 649.0 | 30.781 | 0.00 | 0.28 | 0.17 | 0.03 | 238.31 | 13.88 | 17.01 |
| 2280 | 671.3 | 31.340 | 0.00 | 0.32 | 0.16 | 0.03 | 244.44 | 14.48 | 13.78 |
| 2320 | 686.8 | 32.019 | -0.01 | 0.25 | 0.15 | 0.02 | 267.91 | 28.87 | 22.87 |
| 2360 | 694.0 | 31.911 | 0.00 | 0.29 | 0.17 | 0.03 | 270.29 | 40.02 | 35.94 |
| 2400 | 701.0 | 31.952 | 0.00 | 0.27 | 0.13 | 0.02 | 274.94 | 34.99 | 30.37 |
| 2440 | 712.3 | 32.532 | 0.00 | 0.25 | 0.15 | 0.02 | 291.34 | 26.93 | 21.27 |
| 2480 | 709.8 | 31.910 | 0.00 | 0.23 | 0.17 | 0.03 | 319.14 | 22.44 | 26.55 |
| 2520 | 747.4 | 32.892 | 0.00 | 0.23 | 0.14 | 0.02 | 328.91 | 32.20 | 37.55 |
| 2560 | 756.8 | 33.473 | 0.00 | 0.33 | 0.14 | 0.03 | 294.18 | 41.99 | 40.42 |
| 2600 | 759.3 | 33.194 | 0.00 | 0.31 | 0.18 | 0.03 | 315.16 | 26.92 | 24.48 |
| 2640 | 776.2 | 33.659 | 0.00 | 0.23 | 0.15 | 0.02 | 294.87 | 25.81 | 16.53 |
| 2680 | 794.7 | 34.352 | 0.00 | 0.23 | 0.12 | 0.02 | 363.84 | 48.97 | 32.60 |
| 2720 | 789.2 | 34.261 | 0.00 | 0.31 | 0.15 | 0.03 | 395.15 | 55.85 | 30.57 |
| 2760 | 813.0 | 34.347 | 0.00 | 0.29 | 0.13 | 0.02 | 349.81 | 30.18 | 24.27 |
| 2800 | 813.9 | 34.032 | 0.00 | 0.23 | 0.14 | 0.02 | 357.21 | 21.64 | 33.10 |
| 2840 | 817.8 | 34.786 | 0.00 | 0.23 | 0.12 | 0.02 | 380.74 | 47.93 | 56.75 |
| 2880 | 837.4 | 36.290 | 0.00 | 0.29 | 0.15 | 0.03 | 376.94 | 58.16 | 48.68 |
| 2920 | 848.1 | 35.742 | 0.00 | 0.31 | 0.15 | 0.03 | 345.65 | 39.06 | 44.91 |
| 2960 | 875.0 | 37.236 | 0.00 | 0.38 | 0.13 | 0.03 | 391.23 | 50.50 | 66.27 |
| 3000 | 868.0 | 37.102 | 0.00 | 0.31 | 0.17 | 0.03 | 458.28 | 43.32 | 57.32 |
| 3040 | 866.5 | 37.047 | 0.00 | 0.29 | 0.15 | 0.03 | 475.90 | 26.66 | 28.17 |
| 3080 | 896.7 | 37.465 | 0.00 | 0.36 | 0.12 | 0.02 | 525.01 | 23.09 | 16.98 |
| 3120 | 895.9 | 37.454 | 0.00 | 0.34 | 0.14 | 0.02 | 534.31 | 21.81 | 20.59 |
| 3160 | 895.2 | 37.712 | 0.00 | 0.21 | 0.09 | 0.02 | 460.33 | 32.04 | 35.14 |
| 3200 | 910.1 | 37.776 | 0.00 | 0.29 | 0.12 | 0.02 | 475.31 | 51.55 | 54.63 |
| 3240 | 900.9 | 37.981 | 0.00 | 0.27 | 0.11 | 0.02 | 486.84 | 46.47 | 32.27 |
| 3280 | 925.1 | 37.795 | 0.00 | 0.25 | 0.12 | 0.02 | 443.58 | 38.17 | 33.65 |
| 3320 | 944.4 | 39.104 | 0.00 | 0.27 | 0.09 | 0.02 | 488.48 | 61.18 | 44.56 |
| 3360 | 958.7 | 38.825 | 0.00 | 0.29 | 0.12 | 0.02 | 588.81 | 43.95 | 36.74 |
| 3400 | 993.9 | 41.830 | 0.00 | 0.27 | 0.12 | 0.02 | 680.95 | 50.77 | 50.48 |

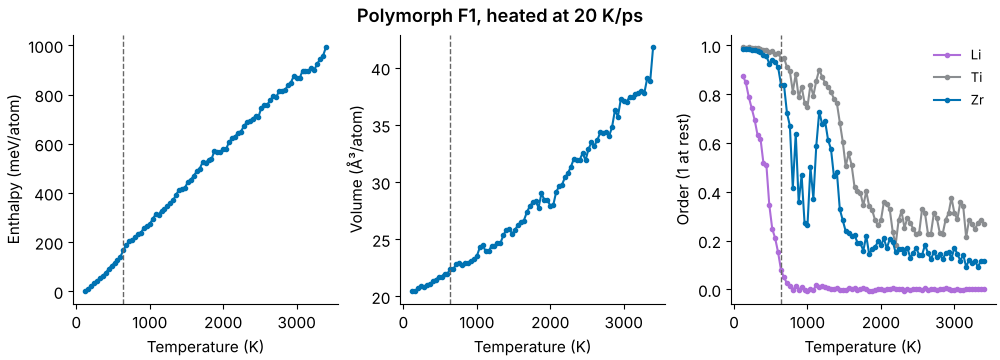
The enthalpy (from the first point), volume and each element's order as polymorph F1 is heated at 20 K/ps in the learned potential. The dashed line, at 640 K, is where the order's mean over the atoms falls under 0.25 for good.

Heated at 20 K/ps, the crystal lost its order at about 640 K, and all its atoms flowed from about 1480 K. At 3400 K the box had swelled to twice its volume, as when something boils off.

Another run, with the order's mean over the atoms, and the least move among the elements:

| T (K) | Enthalpy (meV/atom) | V (Å³/atom) | Mean order | Move |
| --- | --- | --- | --- | --- |
| 120 | 0.0 | 20.504 | 0.90 | 0.00 |
| 160 | 11.1 | 20.633 | 0.87 | 0.00 |
| 200 | 20.2 | 20.679 | 0.81 | 0.00 |
| 240 | 32.4 | 20.747 | 0.77 | 0.00 |
| 280 | 41.0 | 20.834 | 0.72 | 0.00 |
| 320 | 52.8 | 20.824 | 0.71 | 0.00 |
| 360 | 65.7 | 20.916 | 0.67 | 0.00 |
| 400 | 72.8 | 21.200 | 0.62 | 0.01 |
| 440 | 86.9 | 21.411 | 0.57 | 0.01 |
| 480 | 101.4 | 21.617 | 0.56 | 0.01 |
| 520 | 112.1 | 21.497 | 0.49 | 0.00 |
| 560 | 128.1 | 21.442 | 0.45 | 0.01 |
| 600 | 150.7 | 21.865 | 0.26 | 0.06 |
| 640 | 171.4 | 22.233 | 0.12 | 1.19 |
| 680 | 185.7 | 22.297 | 0.08 | 1.09 |
| 720 | 201.1 | 22.465 | 0.10 | 0.83 |
| 760 | 210.3 | 22.651 | 0.16 | 0.19 |
| 800 | 218.4 | 22.865 | 0.16 | 0.18 |
| 840 | 226.1 | 22.912 | 0.14 | 0.01 |
| 880 | 244.9 | 23.373 | 0.11 | 1.04 |
| 920 | 258.4 | 23.655 | 0.13 | 3.89 |
| 960 | 264.5 | 23.773 | 0.11 | 1.06 |
| 1000 | 275.3 | 23.816 | 0.09 | 0.02 |
| 1040 | 288.4 | 23.817 | 0.03 | 0.02 |
| 1080 | 300.7 | 24.173 | 0.02 | 0.56 |
| 1120 | 316.1 | 24.753 | 0.04 | 2.91 |
| 1160 | 329.9 | 25.026 | 0.08 | 1.13 |
| 1200 | 344.3 | 25.141 | 0.09 | 0.66 |
| 1240 | 340.8 | 25.021 | 0.05 | 6.97 |
| 1280 | 366.0 | 24.903 | 0.06 | 14.33 |
| 1320 | 371.7 | 24.817 | 0.06 | 2.18 |
| 1360 | 377.8 | 24.914 | 0.08 | 0.85 |
| 1400 | 390.4 | 25.261 | 0.07 | 0.75 |
| 1440 | 411.4 | 25.099 | 0.06 | 5.42 |
| 1480 | 424.4 | 25.407 | 0.07 | 8.76 |
| 1520 | 433.5 | 25.657 | 0.07 | 1.04 |
| 1560 | 462.9 | 26.067 | 0.06 | 1.33 |
| 1600 | 477.8 | 26.692 | 0.04 | 3.45 |
| 1640 | 500.5 | 27.613 | 0.04 | 5.01 |
| 1680 | 491.1 | 27.316 | 0.04 | 5.50 |
| 1720 | 500.0 | 27.674 | 0.03 | 9.87 |
| 1760 | 512.6 | 28.122 | 0.03 | 11.86 |
| 1800 | 528.4 | 27.662 | 0.03 | 6.90 |
| 1840 | 537.0 | 28.403 | 0.03 | 7.89 |
| 1880 | 554.0 | 28.500 | 0.02 | 9.55 |
| 1920 | 562.1 | 27.872 | 0.02 | 12.98 |
| 1960 | 576.7 | 28.418 | 0.02 | 21.75 |
| 2000 | 591.2 | 28.965 | 0.02 | 17.59 |
| 2040 | 597.6 | 28.971 | 0.02 | 19.36 |
| 2080 | 597.9 | 28.682 | 0.02 | 21.22 |
| 2120 | 605.5 | 28.782 | 0.03 | 15.50 |
| 2160 | 613.7 | 29.079 | 0.03 | 16.43 |
| 2200 | 616.5 | 28.568 | 0.03 | 14.70 |
| 2240 | 645.2 | 29.954 | 0.03 | 16.41 |
| 2280 | 670.2 | 31.067 | 0.02 | 32.47 |
| 2320 | 667.7 | 30.520 | 0.03 | 57.21 |
| 2360 | 667.5 | 30.294 | 0.03 | 58.61 |
| 2400 | 679.4 | 30.553 | 0.04 | 107.69 |
| 2440 | 680.0 | 30.832 | 0.03 | 137.38 |
| 2480 | 685.6 | 30.312 | 0.03 | 135.63 |
| 2520 | 710.8 | 31.633 | 0.03 | 69.34 |
| 2560 | 736.8 | 32.042 | 0.02 | 48.16 |
| 2600 | 758.3 | 32.365 | 0.02 | 50.33 |
| 2640 | 764.5 | 32.832 | 0.02 | 31.23 |
| 2680 | 780.4 | 33.667 | 0.03 | 32.13 |
| 2720 | 786.7 | 33.758 | 0.03 | 29.66 |
| 2760 | 797.2 | 34.331 | 0.03 | 33.01 |
| 2800 | 797.0 | 33.740 | 0.03 | 23.54 |
| 2840 | 813.2 | 34.496 | 0.03 | 29.71 |
| 2880 | 832.0 | 34.277 | 0.02 | 51.78 |
| 2920 | 849.1 | 34.668 | 0.02 | 64.36 |
| 2960 | 837.8 | 34.699 | 0.04 | 63.20 |
| 3000 | 834.8 | 34.618 | 0.03 | 60.49 |
| 3040 | 841.5 | 35.478 | 0.02 | 57.97 |
| 3080 | 892.3 | 36.625 | 0.02 | 70.84 |
| 3120 | 920.3 | 38.004 | 0.02 | 61.00 |
| 3160 | 890.6 | 37.372 | 0.02 | 71.59 |
| 3200 | 907.3 | 37.665 | 0.02 | 66.41 |
| 3240 | 936.7 | 37.808 | 0.02 | 45.59 |

Another run, with the order's mean over the atoms, and the least move among the elements:

| T (K) | Enthalpy (meV/atom) | V (Å³/atom) | Mean order | Move |
| --- | --- | --- | --- | --- |
| 120 | 0.0 | 20.449 | 0.89 | 0.00 |
| 160 | 10.2 | 20.626 | 0.86 | 0.00 |
| 200 | 21.0 | 20.720 | 0.83 | 0.00 |
| 240 | 31.9 | 20.864 | 0.79 | 0.00 |
| 280 | 42.8 | 20.996 | 0.76 | 0.00 |
| 320 | 52.6 | 21.085 | 0.71 | 0.00 |
| 360 | 65.4 | 21.242 | 0.69 | 0.00 |
| 400 | 76.6 | 21.236 | 0.63 | 0.00 |
| 440 | 85.9 | 21.253 | 0.60 | 0.00 |
| 480 | 96.9 | 21.479 | 0.55 | 0.02 |
| 520 | 110.5 | 21.792 | 0.48 | 0.00 |
| 560 | 128.4 | 21.949 | 0.37 | 0.01 |
| 600 | 143.5 | 22.312 | 0.29 | 0.00 |
| 640 | 169.5 | 22.385 | 0.21 | 0.01 |
| 680 | 182.3 | 22.678 | 0.10 | 1.85 |
| 720 | 189.5 | 22.631 | 0.15 | 5.92 |
| 760 | 209.3 | 22.632 | 0.08 | 5.17 |
| 800 | 223.0 | 23.001 | 0.04 | 7.46 |
| 840 | 237.9 | 23.397 | 0.10 | 3.17 |
| 880 | 240.3 | 23.601 | 0.04 | 4.96 |
| 920 | 262.9 | 23.548 | 0.06 | 6.78 |
| 960 | 269.0 | 23.773 | 0.06 | 3.77 |
| 1000 | 277.0 | 23.719 | 0.12 | 9.37 |
| 1040 | 292.3 | 23.640 | 0.09 | 2.08 |
| 1080 | 310.9 | 23.940 | 0.08 | 0.02 |
| 1120 | 319.6 | 24.440 | 0.08 | 0.13 |
| 1160 | 326.6 | 24.467 | 0.09 | 0.21 |
| 1200 | 348.5 | 24.755 | 0.06 | 2.81 |
| 1240 | 348.4 | 24.773 | 0.05 | 6.62 |
| 1280 | 357.7 | 24.554 | 0.04 | 2.87 |
| 1320 | 373.4 | 24.801 | 0.06 | 2.00 |
| 1360 | 379.0 | 25.158 | 0.07 | 12.02 |
| 1400 | 393.6 | 25.351 | 0.05 | 4.21 |
| 1440 | 409.1 | 25.738 | 0.06 | 2.61 |
| 1480 | 415.9 | 25.743 | 0.04 | 7.73 |
| 1520 | 431.8 | 26.208 | 0.07 | 9.77 |
| 1560 | 429.7 | 25.991 | 0.05 | 4.65 |
| 1600 | 444.1 | 26.767 | 0.05 | 2.03 |
| 1640 | 480.3 | 27.651 | 0.04 | 1.84 |
| 1680 | 480.7 | 27.224 | 0.05 | 1.03 |
| 1720 | 482.3 | 27.027 | 0.05 | 1.57 |
| 1760 | 502.5 | 27.164 | 0.05 | 4.53 |
| 1800 | 512.8 | 26.838 | 0.05 | 6.56 |
| 1840 | 531.1 | 27.489 | 0.05 | 4.09 |
| 1880 | 541.5 | 29.049 | 0.04 | 3.22 |
| 1920 | 551.2 | 28.424 | 0.03 | 3.06 |
| 1960 | 573.2 | 29.129 | 0.03 | 4.02 |
| 2000 | 585.6 | 29.506 | 0.04 | 7.89 |
| 2040 | 584.9 | 29.249 | 0.04 | 7.95 |
| 2080 | 603.2 | 29.275 | 0.03 | 5.50 |
| 2120 | 612.7 | 29.010 | 0.03 | 9.36 |
| 2160 | 624.4 | 29.975 | 0.03 | 11.75 |
| 2200 | 653.6 | 30.456 | 0.03 | 11.32 |
| 2240 | 673.0 | 31.027 | 0.03 | 17.20 |
| 2280 | 662.9 | 30.904 | 0.02 | 22.67 |
| 2320 | 671.4 | 30.949 | 0.02 | 18.55 |
| 2360 | 707.5 | 31.597 | 0.02 | 18.05 |
| 2400 | 699.8 | 32.195 | 0.02 | 16.90 |
| 2440 | 683.9 | 31.222 | 0.02 | 17.10 |
| 2480 | 690.2 | 31.224 | 0.03 | 13.11 |
| 2520 | 719.8 | 31.331 | 0.03 | 11.60 |
| 2560 | 750.3 | 32.369 | 0.02 | 14.11 |
| 2600 | 746.0 | 32.492 | 0.03 | 24.06 |
| 2640 | 755.0 | 32.719 | 0.03 | 31.86 |
| 2680 | 759.9 | 33.153 | 0.03 | 69.75 |
| 2720 | 787.2 | 32.826 | 0.03 | 70.65 |
| 2760 | 806.3 | 34.026 | 0.02 | 54.42 |
| 2800 | 811.5 | 35.505 | 0.03 | 74.58 |
| 2840 | 813.0 | 36.320 | 0.03 | 99.01 |
| 2880 | 831.1 | 37.165 | 0.03 | 74.39 |
| 2920 | 839.8 | 37.358 | 0.03 | 33.36 |
| 2960 | 852.6 | 35.984 | 0.03 | 23.57 |
| 3000 | 857.5 | 35.269 | 0.02 | 14.30 |
| 3040 | 852.2 | 36.743 | 0.03 | 30.81 |
| 3080 | 899.4 | 38.046 | 0.03 | 45.76 |
| 3120 | 902.3 | 37.749 | 0.03 | 61.04 |
| 3160 | 921.0 | 37.962 | 0.03 | 101.38 |
| 3200 | 907.3 | 37.119 | 0.02 | 90.42 |
| 3240 | 913.7 | 37.423 | 0.02 | 64.23 |
| 3280 | 922.9 | 37.610 | 0.02 | 41.19 |
| 3320 | 949.6 | 38.403 | 0.02 | 29.29 |
| 3360 | 949.3 | 38.736 | 0.02 | 25.51 |
| 3400 | 980.1 | 38.853 | 0.03 | 21.53 |
| 3440 | 998.4 | 40.290 | 0.03 | 26.19 |
| 3480 | 985.5 | 40.855 | 0.02 | 26.92 |

Read in the same way, the runs give:

| Run | Order lost (K) | Flows (K) |
| --- | --- | --- |
| 1 | 640 | 1480 |
| 2 | 640 | 1600 |
| 3 | 640 | 1720 |

Over 3 independent heating runs the order was lost at 640 ± 20 K. That error is the runs' scatter, and leaves out the potential's own. It is the standard error of the mean, or half the step between rows if that is larger.

The heating gave no melt. So there is no melting point, and the heating gives only an upper bound on where this structure survives.

## Runs at fixed temperatures

Independent runs began from the crystal at rest. Each settled for 10 ps and was measured for 20 ps at zero pressure, and then ran for 20 ps in its mean cell with a weak thermostat, so that the vibrations are undisturbed. The temperatures were chosen from the runs above. The enthalpy is measured from the crystal at rest, and errors are from five blocks.

| T set (K) | T found (K) | Enthalpy (meV/atom) | V (Å³/atom) | a (Å) | b (Å) | c (Å) | α (°) | β (°) | γ (°) |
| --- | --- | --- | --- | --- | --- | --- | --- | --- | --- |
| 300 | 301 | 81.0 ± 0.6 | 21.125 ± 0.032 | 3.065 ± 0.006 | 3.053 ± 0.004 | 51.969 ± 0.098 | 91.43 ± 0.07 | 88.30 ± 0.13 | 89.66 ± 0.27 |
| 900 | 897 | 283.0 ± 1.9 | 23.296 ± 0.099 | 3.067 ± 0.013 | 3.073 ± 0.012 | 56.922 ± 0.378 | 90.59 ± 0.41 | 87.74 ± 0.23 | 89.05 ± 0.11 |
| 1475 | 1478 | 467.4 ± 4.2 | 25.726 ± 0.207 | 3.124 ± 0.008 | 3.168 ± 0.022 | 60.043 ± 0.697 | 89.21 ± 1.33 | 90.05 ± 0.50 | 86.19 ± 0.38 |
| 2050 | 2025 | 632.5 ± 4.4 | 29.302 ± 0.117 | 3.360 ± 0.026 | 3.369 ± 0.017 | 59.776 ± 0.199 | 94.05 ± 0.45 | 88.55 ± 0.59 | 91.73 ± 0.45 |
| 2650 | 2670 | 820.9 ± 8.0 | 34.274 ± 0.444 | 3.343 ± 0.022 | 3.576 ± 0.045 | 66.338 ± 1.165 | 92.35 ± 0.46 | 86.25 ± 0.80 | 92.01 ± 1.08 |

A run that is still changing shows a drift. These are successive tenths of each measured stretch, as the enthalpy in meV per atom and V in Å³ per atom.

| Tenth | 300 K | 900 K | 1475 K | 2050 K | 2650 K |
| --- | --- | --- | --- | --- | --- |
| 1 | 80.3, 21.095 | 279.4, 23.150 | 467.0, 25.588 | 635.0, 29.009 | 800.6, 32.445 |
| 2 | 79.9, 21.284 | 279.5, 23.169 | 464.9, 25.141 | 628.8, 29.301 | 824.1, 33.523 |
| 3 | 80.6, 21.270 | 284.2, 23.249 | 464.5, 25.498 | 638.2, 28.956 | 824.6, 34.481 |
| 4 | 78.0, 21.140 | 287.9, 23.250 | 469.0, 25.860 | 632.9, 29.035 | 854.8, 35.229 |
| 5 | 81.3, 21.145 | 291.2, 23.771 | 458.6, 25.180 | 651.3, 29.670 | 838.0, 35.508 |
| 6 | 81.3, 21.077 | 285.7, 23.552 | 447.7, 25.220 | 640.1, 29.607 | 814.4, 34.538 |
| 7 | 80.8, 21.054 | 278.1, 23.031 | 464.1, 26.373 | 632.8, 29.203 | 829.4, 34.981 |
| 8 | 83.1, 21.104 | 279.5, 23.153 | 481.2, 26.151 | 629.2, 29.248 | 833.9, 35.189 |
| 9 | 81.8, 20.964 | 281.5, 23.174 | 479.9, 26.140 | 620.2, 29.525 | 794.6, 34.323 |
| 10 | 83.0, 21.118 | 283.4, 23.460 | 477.0, 26.110 | 616.4, 29.462 | 794.4, 32.520 |

## Whether it survives

The last frame of each run was relaxed at 0 K, cell and all. A crystal that only vibrated returns to its starting energy, one that gathered defects ends above it, and an end below it is a lower structure or distortion that this box can hold. The framework counts as standing if the order's mean over the atoms is over 0.2 and some element's is over 0.3.

| T (K) | Li order | Ti order | Zr order | Mean order | Relaxed energy (meV/atom) | Relaxed V (Å³/atom) | Atoms off their sites |
| --- | --- | --- | --- | --- | --- | --- | --- |
| 300 | 0.69 | 0.99 | 0.98 | 0.73 | 0.0 | 20.298 | 0 |
| 900 | 0.02 | 0.92 | 0.76 | 0.13 | 7.2 | 20.424 | 224 Li, 16 Ti, 32 Zr |
| 1475 | 0.00 | 0.31 | 0.19 | 0.03 | 22.4 (not fully relaxed) | 20.334 | 297 Li, 15 Ti, 32 Zr |
| 2050 | 0.00 | 0.32 | 0.14 | 0.02 | 32.2 | 20.192 | 262 Li, 15 Ti, 31 Zr |
| 2650 | 0.00 | 0.34 | 0.14 | 0.03 | 33.4 | 20.346 | 313 Li, 16 Ti, 32 Zr |

The framework stood for 50 ps at 300 K. It lost most or all of its order at 900, 1475, 2050 and 2650 K, whether by melting, by groups that turn or slide, or by a change of structure. Relaxed at 0 K, the last frame from 300 K returned to the starting structure. That from 2650 K ended 33.4 meV per atom above the starting structure, with 361 atoms more than 0.7 Å from any starting site of their element, and 900, 1475 and 2050 K gave a higher state too. No element's own diffusion was resolved while the framework stood.

Lost order needn't be melting: an element whose atoms stay, or that keeps a reflection well above chance (2/√atoms), is still ordered, as when groups turn or layers or chains slide. Its size is the Bragg amplitude per atom, at most 1, over three frames from the last fifth of the run, and only reflections over chance or 0.5 at rest are searched.

| T (K) | element | atoms | beyond 2 Å | beyond 6 Å | its strongest reflection | at rest | at the end | chance can give |
| --- | --- | --- | --- | --- | --- | --- | --- | --- |
| 900 | Li | 320 | 320 | 314 | 1 0 -12 | 0.21 | 0.16 | 0.11 |
| 900 | Ti | 16 | 16 | 16 | 0 0 1 | 1.00 | 1.00 | 0.50 |
| 900 | Zr | 32 | 32 | 32 | 0 0 1 | 0.97 | 0.97 | 0.35 |
| 1475 | Li | 320 | 320 | 317 | 0 0 2 | 0.14 | 0.11 | 0.11 |
| 1475 | Ti | 16 | 16 | 16 | 0 0 1 | 1.00 | 0.99 | 0.50 |
| 1475 | Zr | 32 | 32 | 32 | 0 0 1 | 0.97 | 0.98 | 0.35 |
| 2050 | Li | 320 | 320 | 319 | 0 1 14 | 0.14 | 0.12 | 0.11 |
| 2050 | Ti | 16 | 16 | 16 | 0 0 1 | 1.00 | 0.99 | 0.50 |
| 2050 | Zr | 32 | 32 | 32 | 0 0 1 | 0.97 | 0.98 | 0.35 |
| 2650 | Li | 320 | 320 | 319 | 0 0 26 | 0.15 | 0.10 | 0.11 |
| 2650 | Ti | 16 | 16 | 16 | 0 0 1 | 1.00 | 0.99 | 0.50 |
| 2650 | Zr | 32 | 32 | 32 | 0 0 1 | 0.97 | 0.98 | 0.35 |

## Thermal motion

The atoms' paths were followed over the last 40 ps of each run.

The mean squared displacement of Li, in Å²:

| Time (ps) | 300 K | 900 K | 1475 K | 2050 K | 2650 K |
| --- | --- | --- | --- | --- | --- |
| 0.05 | 0.188 | 0.637 | 1.137 | 1.616 | 2.174 |
| 0.10 | 0.304 | 1.402 | 2.773 | 4.250 | 6.151 |
| 0.15 | 0.310 | 2.060 | 4.357 | 6.976 | 10.543 |
| 0.25 | 0.334 | 3.433 | 7.734 | 12.708 | 19.881 |
| 0.45 | 0.370 | 6.225 | 14.704 | 24.605 | 39.379 |
| 0.75 | 0.316 | 10.485 | 25.397 | 42.986 | 69.218 |
| 1.35 | 0.327 | 19.250 | 47.273 | 80.120 | 129.113 |
| 2.30 | 0.309 | 33.726 | 83.196 | 139.303 | 225.964 |
| 4.00 | 0.320 | 60.328 | 150.371 | 243.856 | 402.316 |
| 6.00 | 0.306 | 93.091 | 231.813 | 367.127 | 610.956 |
| 8.00 | 0.325 | 126.988 | 312.190 | 486.738 | 817.636 |
| 10.00 | 0.328 | 162.870 | 396.282 | 607.329 | 1017.870 |
| 12.00 | 0.314 | 197.976 | 485.166 | 733.677 | 1206.117 |
| 14.00 | 0.323 | 236.333 | 575.695 | 862.819 | 1394.833 |
| 16.00 | 0.325 | 279.031 | 666.086 | 986.474 | 1590.250 |

The mean squared displacement of Ti, in Å²:

| Time (ps) | 300 K | 900 K | 1475 K | 2050 K | 2650 K |
| --- | --- | --- | --- | --- | --- |
| 0.05 | 0.031 | 0.135 | 0.274 | 0.394 | 0.509 |
| 0.10 | 0.058 | 0.244 | 0.599 | 0.899 | 1.218 |
| 0.15 | 0.052 | 0.242 | 0.789 | 1.275 | 1.769 |
| 0.25 | 0.065 | 0.326 | 1.172 | 1.978 | 2.776 |
| 0.45 | 0.071 | 0.410 | 1.863 | 3.367 | 4.799 |
| 0.75 | 0.083 | 0.619 | 2.851 | 5.604 | 7.844 |
| 1.35 | 0.076 | 1.142 | 5.049 | 10.179 | 14.025 |
| 2.30 | 0.057 | 2.379 | 9.404 | 18.743 | 24.758 |
| 4.00 | 0.057 | 5.595 | 20.299 | 37.045 | 48.944 |
| 6.00 | 0.058 | 11.172 | 37.586 | 66.751 | 87.498 |
| 8.00 | 0.065 | 17.884 | 55.588 | 104.021 | 137.743 |
| 10.00 | 0.061 | 26.367 | 78.074 | 148.129 | 200.634 |
| 12.00 | 0.055 | 32.630 | 102.693 | 202.337 | 284.694 |
| 14.00 | 0.067 | 38.255 | 127.219 | 258.727 | 377.749 |
| 16.00 | 0.063 | 42.176 | 150.772 | 315.212 | 472.925 |

The mean squared displacement of Zr, in Å²:

| Time (ps) | 300 K | 900 K | 1475 K | 2050 K | 2650 K |
| --- | --- | --- | --- | --- | --- |
| 0.05 | 0.018 | 0.098 | 0.202 | 0.298 | 0.382 |
| 0.10 | 0.047 | 0.224 | 0.475 | 0.714 | 0.947 |
| 0.15 | 0.060 | 0.298 | 0.704 | 1.111 | 1.491 |
| 0.25 | 0.060 | 0.354 | 1.075 | 1.798 | 2.469 |
| 0.45 | 0.060 | 0.442 | 1.706 | 3.060 | 4.361 |
| 0.75 | 0.068 | 0.654 | 2.597 | 5.087 | 7.235 |
| 1.35 | 0.070 | 1.176 | 4.599 | 9.262 | 13.154 |
| 2.30 | 0.055 | 2.422 | 8.552 | 16.725 | 23.974 |
| 4.00 | 0.053 | 5.614 | 18.592 | 32.235 | 48.394 |
| 6.00 | 0.052 | 11.196 | 35.077 | 56.426 | 89.399 |
| 8.00 | 0.059 | 17.924 | 51.985 | 86.028 | 143.542 |
| 10.00 | 0.055 | 26.381 | 72.849 | 119.884 | 209.728 |
| 12.00 | 0.054 | 32.924 | 97.421 | 160.719 | 297.765 |
| 14.00 | 0.063 | 38.465 | 120.236 | 203.137 | 396.168 |
| 16.00 | 0.055 | 42.265 | 141.629 | 240.993 | 495.531 |

U is the variance of an atom's position along one direction, for the atoms that kept to one site, with their mean position over each picosecond within 1 Å of it, and B = 8π²U is the thermal factor that diffraction would measure. Their errors are from the scatter among copies of one site, and from how far the run was off its temperature, and are doubled, since the copies don't move independently. The counts and the furthest move compare an atom's mean position in the last picosecond with that in the first, so they leave out vibration and fast turning. D is a sixth of the slope of the mean squared displacement, between a tenth and four tenths of the run. It is resolved if it's over three times its error, from resampling the atoms, and ten atoms went beyond 2 Å, or if it's over twice its error and five went beyond 6 Å. The element then diffuses if two went beyond 6 Å, and otherwise D is an upper limit. Short of that, it changes place if any atom went beyond 2 Å, and strays if over a quarter of its atoms didn't keep to one site. Otherwise it vibrates, off its site if half its atoms ended over 0.5 Å from any. The box counts as shifted if a fifth of every element went beyond 2 Å, or lay off its sites once relaxed (half, if that changed the energy by over 1.5 meV per atom). U and B are then upper limits, and only an element that went half as far again as any other gets a D. A run that lost its order gets no D, which would not be this crystal's.
